# The electronic properties of each polymorph of Mg3TeI10

The nominal charges in Mg3TeI10 are Mg +2, Te +4 and I -1. A search with a learned interatomic potential found its low states, of which a few were chosen to stand for the rest. The states were relaxed in DFT (VASP 6.6.1, r²SCAN+rVV10, PAW, a cutoff of 600 eV, no spin-orbit coupling and no U), keeping their symmetry. They were picked by the potential's energies, as the lowest states of the close polymorphs and of some unlike ones, so some low states are left out. The relaxations used a coarser k-mesh than the final energies and bands. A structure is given by its space group, its conventional cell in Å and degrees, and one atom of each site, with its Wyckoff position and fractional coordinates. Wave vectors and meshes refer to the primitive cell that was calculated, which isn't always the one printed. An atom's neighbours are those within 1.2 times the distance of its nearest, with each distance scaled by the two atoms' covalent radii, and any within the sum of those radii.

The states, with their space group (at a looser tolerance than in the listed structures), their energy in meV per atom above the lowest in DFT and in the learned potential, their volume in Å³/atom, and their r²SCAN+rVV10 gap in eV:
S6 (an ordered state), P-1: 0.0, +1.1, 37.10, 2.20 (3.21 in the hybrid)
S2 (an ordered state), P-1: +0.2, +0.1, 37.03, 2.13 (3.11 in the hybrid)
S1 (an ordered state), P-1: +0.2, 0.0, 37.15, 2.09 (3.08 in the hybrid)
S3 (an ordered state), P-1: +0.2, +0.2, 36.98, 2.13 (3.11 in the hybrid)
S5 (an ordered state), P1: +0.3, +0.7, 37.11, 2.12 (3.11 in the hybrid)
S4 (an ordered state), P1: +0.4, +0.7, 37.10, 2.12 (3.10 in the hybrid)
S7 (an ordered state), P-1: +0.4, +1.2, 37.20, 2.09 (3.08 in the hybrid)
S8 (an ordered state), C2: +0.5, +1.3, 37.20, 2.10 (3.08 in the hybrid)
S9 (an ordered state), P-1: +0.6, +1.3, 37.09, 2.12 (3.10 in the hybrid)
S11 (an ordered state of polymorph S7), P1: +2.6, +3.2, 37.44, 2.10 (3.09 in the hybrid)
S24 (an ordered state), C2: +10.4, +16.1, 37.04, 1.60 (2.66 in the hybrid)
S14 (an ordered state), P1: +12.5, +11.9, 38.85, 2.12 (3.10 in the hybrid)
S107 (an ordered state), P-1: +16.9, +24.0, 37.15, 1.85 (2.88 in the hybrid)
The hybrid's share of exact exchange is 1/ε∞. For S7, S14, S24, S107, S3 and S8 it was taken from another low structure's ε∞. Any other ordering takes its framework's.

The polymorphs in DFT, with the static energy of the lowest state calculated for each, in meV per atom above the lowest of all and then against the competing mixture:
S6: 0.0, +4.6
S2: +0.2, +4.7
S1: +0.2, +4.8
S3: +0.2, +4.8
S5: +0.3, +4.9
S4: +0.4, +4.9
S7: +0.4, +5.0
S8: +0.5, +5.0
S9: +0.6, +5.2
S24: +10.4, +14.9
S14: +12.5, +17.1
S107: +16.9, +21.5
In static DFT Mg3TeI10 lies 4.6 meV/atom above MgI2 and TeI4, which are DFT's lowest mixture of the solids that the potential put in a mixture at any temperature. With the potential's free energies shifted by DFT, the lowest polymorph with DFT and its free energy above the products in meV per atom are S1 at +4.7 at 100 K, S1 at +4.6 at 300 K, S1 at +5.0 at 450 K, S7 at +5.6 at 600 K and S7 at +45.6 at 900 K. On that basis, at 100, 300 and 450 K Mg3TeI10 is within 5 meV/atom of MgI2 and TeI4, which is taken as too close to call; at 600 K it is unstable, and would split into MgI2 and TeI4; at 900 K it is unstable, and would split into MgI2, Te and I2 gas. These vibrations come from small supercells. The report's check in wider ones gives +5.3 at 300 K and +4.2 at 600 K, so neither margin is clearly on one side of 5 meV/atom.

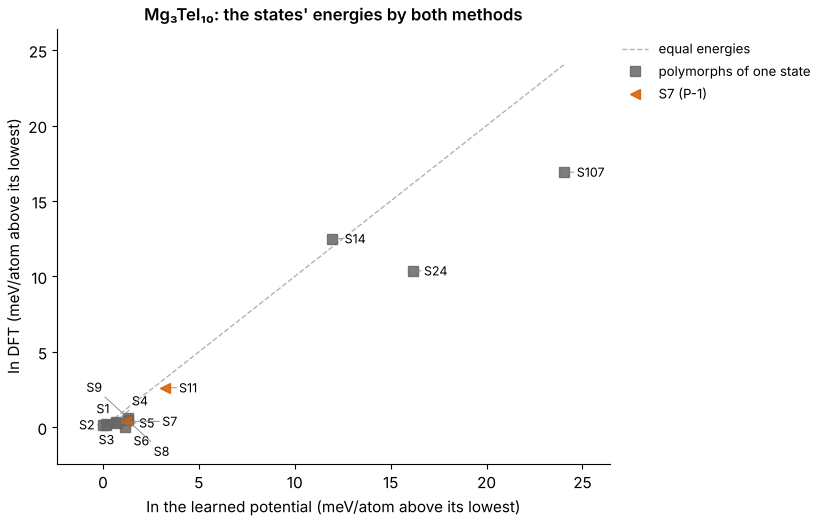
The static energies of the 13 states relaxed in r²SCAN+rVV10 against the learned potential's, by polymorph. DFT puts S6 lowest, and the potential's lowest of these, S1, 0.2 meV/atom above it. After a common shift the two differ by 2.3 meV/atom, as a root mean square.

## Each polymorph's properties

The polymorphs' properties are for static structures, with no thermal expansion and no shift of the gap by vibrations.

Polymorph S6, which is taken as one ordered structure:
volume: 37.10 Å³/atom
r²SCAN+rVV10 gap: 2.200 eV
r²SCAN+rVV10 direct gap: 2.200 eV
gap in the hybrid: 3.211 eV
mean inverse hole mass: 0.17 per electron mass
mean inverse electron mass: 0.09 per electron mass
framework's ε∞: 5.01

Polymorph S2, which is taken as one ordered structure:
volume: 37.03 Å³/atom
r²SCAN+rVV10 gap: 2.127 eV
r²SCAN+rVV10 direct gap: 2.164 eV
gap in the hybrid: 3.111 eV
mean inverse hole mass: 0.45 per electron mass
mean inverse electron mass: 0.29 per electron mass
framework's ε∞: 5.04

Polymorph S1, which is taken as one ordered structure:
volume: 37.15 Å³/atom
r²SCAN+rVV10 gap: 2.087 eV
r²SCAN+rVV10 direct gap: 2.140 eV
gap in the hybrid: 3.079 eV
mean inverse hole mass: 0.62 per electron mass
mean inverse electron mass: 0.28 per electron mass
framework's ε∞: 4.98

Polymorph S3, which is taken as one ordered structure:
volume: 36.98 Å³/atom
r²SCAN+rVV10 gap: 2.134 eV
r²SCAN+rVV10 direct gap: 2.170 eV
gap in the hybrid: 3.110 eV
mean inverse hole mass: 0.44 per electron mass
mean inverse electron mass: 0.30 per electron mass

Polymorph S5, which is taken as one ordered structure:
volume: 37.11 Å³/atom
r²SCAN+rVV10 gap: 2.119 eV
r²SCAN+rVV10 direct gap: 2.154 eV
gap in the hybrid: 3.109 eV
mean inverse hole mass: 0.45 per electron mass
mean inverse electron mass: 0.24 per electron mass
framework's ε∞: 5.00

Polymorph S4, which is taken as one ordered structure:
volume: 37.10 Å³/atom
r²SCAN+rVV10 gap: 2.117 eV
r²SCAN+rVV10 direct gap: 2.155 eV
gap in the hybrid: 3.102 eV
mean inverse hole mass: 0.49 per electron mass
mean inverse electron mass: 0.17 per electron mass
framework's ε∞: 5.01

Polymorph S7, which is taken as one ordered structure:
volume: 37.20 Å³/atom
r²SCAN+rVV10 gap: 2.088 eV
r²SCAN+rVV10 direct gap: 2.123 eV
gap in the hybrid: 3.076 eV
mean inverse hole mass: 0.61 per electron mass
mean inverse electron mass: 0.29 per electron mass

Polymorph S8, which is taken as one ordered structure:
volume: 37.20 Å³/atom
r²SCAN+rVV10 gap: 2.098 eV
r²SCAN+rVV10 direct gap: 2.137 eV
gap in the hybrid: 3.081 eV
mean inverse hole mass: 0.47 per electron mass
mean inverse electron mass: 0.23 per electron mass

Polymorph S9, which is taken as one ordered structure:
volume: 37.09 Å³/atom
r²SCAN+rVV10 gap: 2.123 eV
r²SCAN+rVV10 direct gap: 2.169 eV
gap in the hybrid: 3.101 eV
mean inverse hole mass: 0.54 per electron mass
mean inverse electron mass: 0.27 per electron mass
framework's ε∞: 5.02

Polymorph S24, which is taken as one ordered structure:
volume: 37.04 Å³/atom
r²SCAN+rVV10 gap: 1.597 eV
r²SCAN+rVV10 direct gap: 1.637 eV
gap in the hybrid: 2.658 eV
mean inverse hole mass: 0.30 per electron mass
mean inverse electron mass: 0.48 per electron mass

Polymorph S14, which is taken as one ordered structure:
volume: 38.85 Å³/atom
r²SCAN+rVV10 gap: 2.122 eV
r²SCAN+rVV10 direct gap: 2.155 eV
gap in the hybrid: 3.096 eV
mean inverse hole mass: 0.46 per electron mass
mean inverse electron mass: 0.25 per electron mass

Polymorph S107, which is taken as one ordered structure:
volume: 37.15 Å³/atom
r²SCAN+rVV10 gap: 1.848 eV
r²SCAN+rVV10 direct gap: 1.868 eV
gap in the hybrid: 2.875 eV
mean inverse hole mass: 0.08 per electron mass
mean inverse electron mass: 0.29 per electron mass

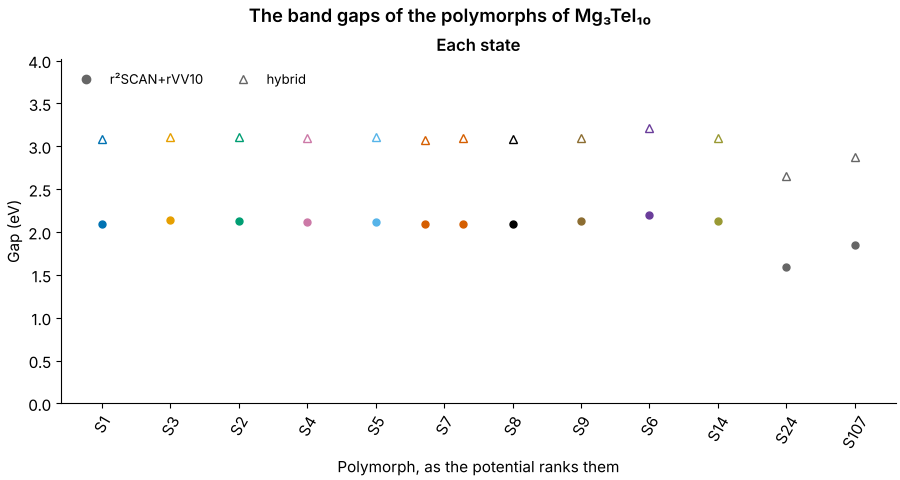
The gaps of each polymorph's states that have DFT, with the hybrid's as triangles; in r²SCAN+rVV10 S1 has 2.09 eV.

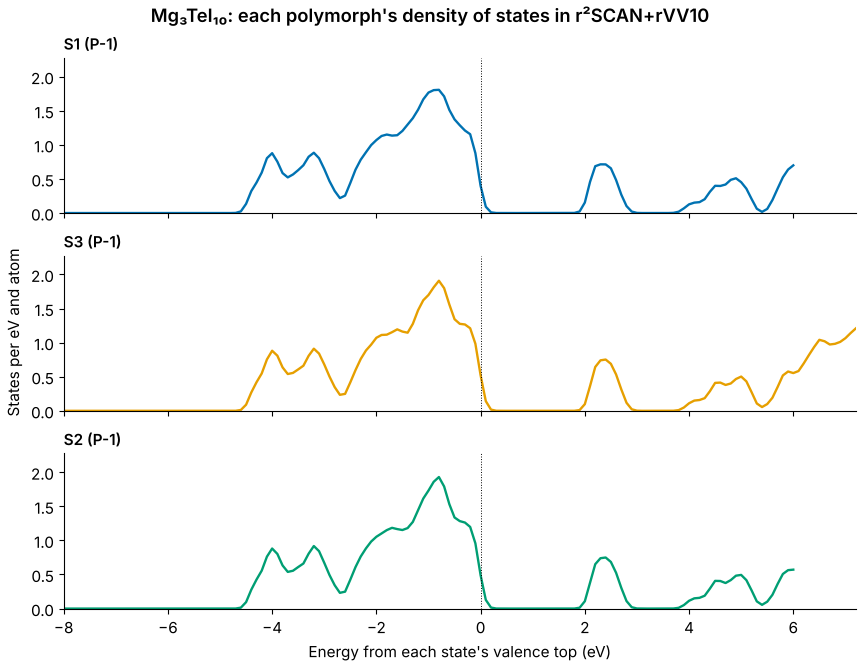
The density of states of S1, S3 and S2, the lowest 3 polymorphs in the potential at 300 K that have DFT. Each state's valence top is put at 0, and each is smeared by 0.1 eV.
